# Raman spectra of a single crystal: Cr2SnCl10, polymorph S2

The nominal charges in Cr2SnCl10 are Cr +3, Sn +4 and Cl -1.

The modes are from r²SCAN+rVV10 with a Hubbard U of 3.54 eV on Cr, and the response to a field from HSE06, in our DFT code. The log of the vibrations tells of the spins and the U.

A single crystal shows a mode's Raman tensor entry by entry. With the laser polarised along i and the analyser along j, a line's area goes as the square of the entry ij, summed over a degenerate mode's partners, times (ν₀ − ν)⁴ (n + 1)/ν, as in a powder. So turning the crystal sorts the lines by symmetry. The tensors are those calculated for the Raman spectrum, in the Cartesian axes of the relaxed cell, and are printed in its log.

The largest area is that of the mode at 356 cm⁻¹ (Ag) in the geometry xx, where the squared entry is 25.6055 Å⁴/amu. With that as 100, at 532 nm and 300 K, the areas are:

| cm⁻¹ | Symmetry | xx | yy | zz | yz | xz | xy |
| --- | --- | --- | --- | --- | --- | --- | --- |
| 21.4 | Bg | 0.0 | 0.0 | 0.0 | 0.4 | 0.0 | 0.1 |
| 22.2 | Ag | 1.4 | 7.8 | 1.3 | 0.0 | 1.6 | 0.0 |
| 23.0 | Bg | 0.0 | 0.0 | 0.0 | 32.1 | 0.0 | 0.6 |
| 28.0 | Ag | 0.9 | 21.2 | 18.6 | 0.0 | 6.2 | 0.0 |
| 35.0 | Ag | 0.0 | 0.1 | 1.6 | 0.0 | 0.0 | 0.0 |
| 35.3 | Bg | 0.0 | 0.0 | 0.0 | 0.2 | 0.0 | 0.2 |
| 37.9 | Bg | 0.0 | 0.0 | 0.0 | 5.1 | 0.0 | 0.6 |
| 39.4 | Ag | 8.3 | 7.8 | 2.4 | 0.0 | 0.0 | 0.0 |
| 43.2 | Ag | 0.1 | 3.5 | 0.0 | 0.0 | 0.1 | 0.0 |
| 45.1 | Bg | 0.0 | 0.0 | 0.0 | 0.5 | 0.0 | 0.1 |
| 47.5 | Ag | 0.0 | 0.1 | 0.0 | 0.0 | 0.5 | 0.0 |
| 49.5 | Bg | 0.0 | 0.0 | 0.0 | 3.0 | 0.0 | 2.5 |
| 54.3 | Bg | 0.0 | 0.0 | 0.0 | 0.3 | 0.0 | 1.4 |
| 58.3 | Bg | 0.0 | 0.0 | 0.0 | 2.1 | 0.0 | 0.2 |
| 74.0 | Bg | 0.0 | 0.0 | 0.0 | 0.3 | 0.0 | 1.3 |
| 78.3 | Ag | 0.0 | 0.1 | 0.3 | 0.0 | 0.0 | 0.0 |
| 95.3 | Bg | 0.0 | 0.0 | 0.0 | 3.8 | 0.0 | 20.5 |
| 95.3 | Ag | 7.0 | 9.6 | 32.3 | 0.0 | 13.5 | 0.0 |
| 96.5 | Ag | 4.5 | 2.3 | 14.5 | 0.0 | 7.8 | 0.0 |
| 99.8 | Bg | 0.0 | 0.0 | 0.0 | 0.0 | 0.0 | 0.0 |
| 100.4 | Bg | 0.0 | 0.0 | 0.0 | 1.3 | 0.0 | 24.0 |
| 102.2 | Ag | 0.0 | 5.8 | 12.7 | 0.0 | 3.4 | 0.0 |
| 110.6 | Ag | 3.6 | 1.8 | 5.0 | 0.0 | 1.6 | 0.0 |
| 112.1 | Bg | 0.0 | 0.0 | 0.0 | 0.2 | 0.0 | 0.2 |
| 112.9 | Ag | 0.3 | 1.2 | 0.5 | 0.0 | 0.0 | 0.0 |
| 114.2 | Bg | 0.0 | 0.0 | 0.0 | 4.6 | 0.0 | 5.2 |
| 116.1 | Ag | 3.8 | 0.0 | 4.4 | 0.0 | 0.1 | 0.0 |
| 120.0 | Bg | 0.0 | 0.0 | 0.0 | 3.0 | 0.0 | 1.3 |
| 120.2 | Ag | 95.6 | 27.5 | 2.4 | 0.0 | 1.7 | 0.0 |
| 125.9 | Ag | 0.5 | 18.1 | 15.6 | 0.0 | 26.7 | 0.0 |
| 125.9 | Bg | 0.0 | 0.0 | 0.0 | 25.1 | 0.0 | 3.1 |
| 127.2 | Bg | 0.0 | 0.0 | 0.0 | 4.5 | 0.0 | 1.5 |
| 135.4 | Ag | 0.1 | 0.1 | 0.0 | 0.0 | 0.6 | 0.0 |
| 137.2 | Ag | 0.4 | 0.0 | 0.3 | 0.0 | 0.8 | 0.0 |
| 142.5 | Bg | 0.0 | 0.0 | 0.0 | 0.1 | 0.0 | 0.0 |
| 143.6 | Ag | 0.9 | 0.2 | 0.0 | 0.0 | 0.1 | 0.0 |
| 146.6 | Bg | 0.0 | 0.0 | 0.0 | 0.0 | 0.0 | 0.6 |
| 161.2 | Bg | 0.0 | 0.0 | 0.0 | 0.0 | 0.0 | 0.1 |
| 161.4 | Bg | 0.0 | 0.0 | 0.0 | 0.0 | 0.0 | 0.0 |
| 162.5 | Ag | 39.5 | 25.8 | 18.0 | 0.0 | 6.8 | 0.0 |
| 179.1 | Bg | 0.0 | 0.0 | 0.0 | 0.0 | 0.0 | 0.1 |
| 184.7 | Ag | 0.1 | 0.3 | 0.2 | 0.0 | 0.4 | 0.0 |
| 194.4 | Ag | 0.5 | 0.1 | 0.1 | 0.0 | 0.0 | 0.0 |
| 197.4 | Bg | 0.0 | 0.0 | 0.0 | 0.0 | 0.0 | 0.2 |
| 207.7 | Bg | 0.0 | 0.0 | 0.0 | 17.5 | 0.0 | 4.0 |
| 207.9 | Ag | 0.0 | 19.1 | 24.6 | 0.0 | 0.1 | 0.0 |
| 239.7 | Ag | 0.6 | 0.4 | 0.0 | 0.0 | 0.1 | 0.0 |
| 242.5 | Bg | 0.0 | 0.0 | 0.0 | 2.9 | 0.0 | 3.2 |
| 243.3 | Ag | 2.8 | 2.1 | 0.0 | 0.0 | 6.2 | 0.0 |
| 247.9 | Bg | 0.0 | 0.0 | 0.0 | 0.2 | 0.0 | 0.6 |
| 252.5 | Bg | 0.0 | 0.0 | 0.0 | 0.0 | 0.0 | 0.0 |
| 254.0 | Ag | 0.2 | 0.0 | 0.0 | 0.0 | 0.0 | 0.0 |
| 260.2 | Ag | 0.0 | 0.4 | 0.0 | 0.0 | 1.7 | 0.0 |
| 266.2 | Bg | 0.0 | 0.0 | 0.0 | 0.3 | 0.0 | 0.0 |
| 288.4 | Ag | 55.2 | 33.6 | 34.3 | 0.0 | 0.1 | 0.0 |
| 289.9 | Bg | 0.0 | 0.0 | 0.0 | 0.2 | 0.0 | 0.5 |
| 290.7 | Ag | 15.0 | 7.5 | 10.4 | 0.0 | 0.0 | 0.0 |
| 293.0 | Ag | 19.7 | 7.8 | 5.9 | 0.0 | 0.0 | 0.0 |
| 303.5 | Bg | 0.0 | 0.0 | 0.0 | 0.0 | 0.0 | 0.1 |
| 305.5 | Ag | 0.0 | 0.0 | 0.1 | 0.0 | 0.0 | 0.0 |
| 305.8 | Bg | 0.0 | 0.0 | 0.0 | 0.0 | 0.0 | 0.0 |
| 324.8 | Ag | 0.4 | 0.1 | 0.0 | 0.0 | 0.1 | 0.0 |
| 335.2 | Bg | 0.0 | 0.0 | 0.0 | 0.0 | 0.0 | 0.0 |
| 344.3 | Bg | 0.0 | 0.0 | 0.0 | 0.8 | 0.0 | 7.4 |
| 345.2 | Ag | 2.6 | 2.6 | 6.7 | 0.0 | 5.3 | 0.0 |
| 356.3 | Ag | 100.0 | 50.3 | 65.5 | 0.0 | 0.5 | 0.0 |
| 356.9 | Bg | 0.0 | 0.0 | 0.0 | 0.1 | 0.0 | 0.2 |
| 357.8 | Bg | 0.0 | 0.0 | 0.0 | 0.0 | 0.0 | 0.0 |
| 361.7 | Ag | 0.2 | 0.0 | 0.4 | 0.0 | 0.1 | 0.0 |
| 366.6 | Bg | 0.0 | 0.0 | 0.0 | 0.0 | 0.0 | 0.0 |
| 369.1 | Ag | 0.2 | 0.2 | 0.2 | 0.0 | 0.1 | 0.0 |
| 369.4 | Bg | 0.0 | 0.0 | 0.0 | 0.4 | 0.0 | 0.0 |
| 384.8 | Ag | 6.7 | 1.7 | 0.0 | 0.0 | 1.4 | 0.0 |
| 388.8 | Ag | 37.9 | 2.3 | 4.6 | 0.0 | 0.6 | 0.0 |
| 389.3 | Bg | 0.0 | 0.0 | 0.0 | 6.1 | 0.0 | 0.9 |
| 397.0 | Ag | 25.3 | 0.0 | 1.7 | 0.0 | 9.3 | 0.0 |
| 397.7 | Bg | 0.0 | 0.0 | 0.0 | 0.4 | 0.0 | 0.6 |
| 401.6 | Bg | 0.0 | 0.0 | 0.0 | 0.2 | 0.0 | 0.5 |

The Raman tensors are static ones, which hold for a laser well below the crystal's electronic transitions. On its k-mesh, r²SCAN+rVV10+U gives 2.94 eV for both the gap and the smallest direct gap. The HSE06 run for the field gives a gap of 4.00 eV on its own mesh. The laser's 2.33 eV is 0.61 eV below the smallest calculated gap, where the approach to resonance can already strengthen some lines more than others.

These gaps are only a guide to where absorption starts, since semilocal functionals tend to make gaps too small, a k-mesh can miss the band edges, and excitons are left out. The modes' frequencies and symmetries don't depend on the laser, but the strengths are those of scattering far from resonance, and a spectrum measured with this laser may have different ones.

A band gap doesn't give the energies of any transitions within the d shell of Cr, which can lie below it. One near the laser's energy could change the lines' strengths.

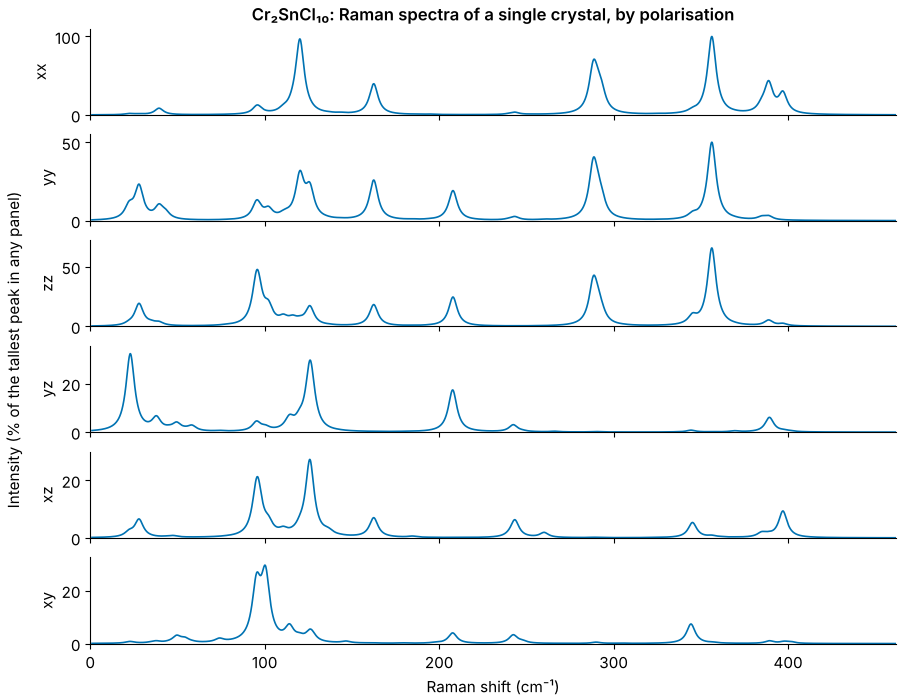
The Raman spectra of a single crystal of polymorph S2 of Cr2SnCl10 at 532 nm and 300 K, with resonance left out. Each panel's two letters are the Cartesian axes along which the incoming and the scattered light are polarised, and each has its own scale. Lines are drawn 6 cm⁻¹ wide.
